# Adsorption of small molecules: Y2V4Cu3O16, polymorph S4

The nominal charges in Y2V4Cu3O16 are Y +3, V +5, Cu +2 and O -2.

## Set-up

The slabs are cut from polymorph S4, as DFT relaxed it. Its indices are those of the surface energies.

The adsorption energy is E = E_both − E_slab − E_molecule, which is negative where the molecule binds. It bears on how the crystal takes to air, and on its use as a sensor or a catalyst.

The face is (010), on its best cut. It is the upper side of the (010) slab, whose other side differs and isn't searched. It is in a slab of 150 atoms whose surface cell is 10.24 by 9.89 Å at 80.3°, with one molecule in it. The sites are searched in PET-MAD, an open machine-learned potential trained on r²SCAN, with the D3 dispersion correction added. In each try the molecule is turned at random, lowered at a random place until it touches, and relaxed together with 20 of the slab's atoms. Those over 4 Å under the top are held. So are the magnetic atoms and their nearest neighbours, out to 1.15 times each one's shortest distance, where PET-OMat had relaxed them, since PET-MAD has no spin. Any binding to them is therefore unsure, in either direction. Water is also started split, as OH and H. A molecule counts as split if its own bonds have changed. After each try the molecule is taken away and the face relaxed again. If that lies over 0.05 eV under the clean face, the molecule has also set off a change of the face, and E_slab is the changed face's energy. A try doesn't count if it gains over 6 eV, if it only swaps an H with the slab, or if the molecule or a piece of it ends over 4.5 Å from the slab.

## The search

PET-MAD returned −1259.5309 eV for the clean slab, and the following for the molecules alone.

| Molecule | Energy (eV) | Bonds (Å) |
| --- | --- | --- |
| H₂O | −15.3019 | O–H 0.96, O–H 0.96 |
| CO₂ | −24.7570 | C–O 1.16, C–O 1.16 |
| CO | −16.0395 | O–C 1.13 |
| NH₃ | −20.7768 | N–H 1.01, N–H 1.01, N–H 1.01 |

### H₂O

The contacts are the shortest distance from each of the molecule's elements to the slab, and name the molecule's atom first. The height is its mean above the face's outermost atom.

| Started | Ended | Energy (eV) | E_slab (eV) | Adsorption energy (eV) | Its bonds (Å) | Closest contacts (Å) | Height (Å) | Face's largest move (Å) | Counts |
| --- | --- | --- | --- | --- | --- | --- | --- | --- | --- |
| split | whole | −1276.0062 | −1259.5309 | −1.173 | O–H 0.96, O–H 0.98 | H–O 1.87, O–Y 2.40 | 0.91 | 0.07 | yes |
| split | whole | −1276.0062 | −1259.5309 | −1.173 | O–H 0.96, O–H 0.98 | H–O 1.86, O–Y 2.40 | 0.92 | 0.07 | yes |
| whole | whole | −1276.0060 | −1259.5309 | −1.173 | O–H 0.96, O–H 0.98 | H–O 1.85, O–Y 2.40 | 0.91 | 0.07 | yes |
| whole | whole | −1276.0059 | −1259.5309 | −1.173 | O–H 0.96, O–H 0.98 | H–O 1.87, O–Y 2.40 | 0.92 | 0.07 | yes |
| whole | whole | −1276.0056 | −1259.5309 | −1.173 | O–H 0.96, O–H 0.98 | H–O 1.86, O–Y 2.40 | 0.91 | 0.07 | yes |
| split | whole | −1275.9059 | −1259.5309 | −1.073 | O–H 0.96, O–H 0.97 | H–O 2.24, O–Y 2.43 | 0.70 | 0.08 | yes |
| whole | whole | −1275.9058 | −1259.5309 | −1.073 | O–H 0.96, O–H 0.97 | H–O 2.23, O–Y 2.43 | 0.71 | 0.08 | yes |
| whole | whole | −1275.9056 | −1259.5309 | −1.073 | O–H 0.96, O–H 0.97 | H–O 2.21, O–Y 2.43 | 0.70 | 0.08 | yes |
| split | whole | −1275.4778 | −1259.5309 | −0.645 | O–H 0.96, O–H 0.97 | H–O 2.12, O–Cu 2.17 | 1.20 | 0.03 | yes |
| whole | whole | −1275.3313 | −1259.5309 | −0.499 | O–H 0.96, O–H 0.96 | O–Cu 2.16, H–O 2.30 | 1.54 | 0.02 | yes |
| whole | whole | −1275.1172 | −1259.5309 | −0.284 | O–H 0.96, O–H 0.97 | H–O 1.88, O–O 2.84 | 2.59 | 0.02 | yes |
| split | split | −1274.0504 | −1259.5309 | 0.782 | O–H 0.97 | H–O 1.01, O–Cu 1.85 | 0.44 | 0.15 | yes |
| split | split | −1273.0881 | −1259.5309 | 1.745 | O–H 1.01 | H–O 1.00, O–O 1.46 | −0.07 | 0.29 | yes |
| split | split | −1273.0133 | −1259.5309 | 1.820 | O–H 0.97 | H–O 0.98, O–O 1.48 | 0.27 | 0.34 | yes |

### CO₂

| Started | Ended | Energy (eV) | E_slab (eV) | Adsorption energy (eV) | Its bonds (Å) | Closest contacts (Å) | Height (Å) | Face's largest move (Å) | Counts |
| --- | --- | --- | --- | --- | --- | --- | --- | --- | --- |
| whole | whole | −1284.9663 | −1259.5309 | −0.678 | C–O 1.15, C–O 1.17 | O–Y 2.54, C–O 2.72 | 1.87 | 0.08 | yes |
| whole | whole | −1284.9637 | −1259.5309 | −0.676 | C–O 1.15, C–O 1.17 | O–Y 2.60, C–O 2.74 | 1.39 | 0.06 | yes |
| whole | whole | −1284.9542 | −1259.5309 | −0.666 | C–O 1.15, C–O 1.17 | O–Y 2.54, C–O 2.76 | 1.84 | 0.08 | yes |
| whole | whole | −1284.9255 | −1259.5309 | −0.638 | C–O 1.15, C–O 1.17 | O–Y 2.59, C–O 2.85 | 1.55 | 0.07 | yes |
| whole | whole | −1284.7227 | −1259.5309 | −0.435 | C–O 1.16, C–O 1.16 | O–Cu 2.63, C–O 2.90 | 2.16 | 0.02 | yes |
| whole | whole | −1284.6356 | −1259.5309 | −0.348 | C–O 1.16, C–O 1.16 | C–O 2.73, O–O 2.92 | 2.61 | 0.02 | yes |
| whole | whole | −1284.6315 | −1259.5309 | −0.344 | C–O 1.16, C–O 1.16 | O–Cu 2.60, C–O 2.98 | 2.41 | 0.01 | yes |

### CO

| Started | Ended | Energy (eV) | E_slab (eV) | Adsorption energy (eV) | Its bonds (Å) | Closest contacts (Å) | Height (Å) | Face's largest move (Å) | Counts |
| --- | --- | --- | --- | --- | --- | --- | --- | --- | --- |
| whole | whole | −1276.0649 | −1259.5309 | −0.495 | O–C 1.12 | C–Y 2.76, O–O 3.17 | 1.74 | 0.05 | yes |
| whole | whole | −1276.0042 | −1259.5309 | −0.434 | O–C 1.12 | C–Y 2.79, O–O 3.56 | 1.58 | 0.05 | yes |
| whole | whole | −1275.8896 | −1259.5309 | −0.319 | O–C 1.13 | C–Cu 2.61, O–O 3.21 | 2.14 | 0.02 | yes, though still falling |
| whole | whole | −1275.8683 | −1259.5309 | −0.298 | O–C 1.13 | O–Y 2.85, C–O 2.99 | 1.42 | 0.04 | yes |
| whole | whole | −1275.7377 | −1259.5309 | −0.167 | O–C 1.13 | C–O 3.02, O–O 3.15 | 2.96 | 0.01 | yes |
| whole | whole | −1275.7118 | −1259.5309 | −0.141 | O–C 1.13 | C–O 3.08, O–O 3.23 | 2.61 | 0.01 | yes |
| whole | whole | −1275.7113 | −1259.5309 | −0.141 | O–C 1.13 | O–Cu 3.22, C–O 3.28 | 2.62 | 0.01 | yes |

### NH₃

| Started | Ended | Energy (eV) | E_slab (eV) | Adsorption energy (eV) | Its bonds (Å) | Closest contacts (Å) | Height (Å) | Face's largest move (Å) | Counts |
| --- | --- | --- | --- | --- | --- | --- | --- | --- | --- |
| whole | whole | −1281.5395 | −1259.5309 | −1.232 | N–H 1.01, N–H 1.01, N–H 1.01 | H–O 2.43, N–Y 2.50 | 1.19 | 0.12 | yes |
| whole | whole | −1281.5193 | −1259.5309 | −1.212 | N–H 1.01, N–H 1.01, N–H 1.01 | H–O 2.25, N–Y 2.50 | 1.25 | 0.11 | yes |
| whole | whole | −1281.4321 | −1259.5309 | −1.124 | N–H 1.01, N–H 1.01, N–H 1.01 | H–O 2.43, N–Y 2.53 | 1.11 | 0.09 | yes |
| whole | whole | −1281.3196 | −1259.5309 | −1.012 | N–H 1.01, N–H 1.01, N–H 1.01 | N–Cu 2.03, H–O 2.42 | 1.36 | 0.03 | yes |
| whole | whole | −1280.6182 | −1259.5309 | −0.311 | N–H 1.00, N–H 1.01, N–H 1.01 | H–O 2.15, N–O 3.14 | 1.56 | 0.04 | yes, though still falling |
| whole | whole | −1280.5540 | −1259.5309 | −0.246 | N–H 1.01, N–H 1.01, N–H 1.01 | H–O 2.28, N–O 3.17 | 2.82 | 0.02 | yes |
| whole | whole | −1280.5431 | −1259.5309 | −0.235 | N–H 1.01, N–H 1.01, N–H 1.01 | H–O 2.58, N–O 3.12 | 2.89 | 0.02 | yes |

For the most strongly bound try, NH₃, E = −1281.5395 − (−1259.5309) − (−20.7768) = −1.232 eV. The whole search took 8 minutes on a machine with 60 CPU cores.

## Result

| Molecule | PET-MAD (eV) | Closest contacts (Å) |
| --- | --- | --- |
| NH₃ | −1.23 | H–O 2.43, N–Y 2.50 |
| H₂O | −1.17 | H–O 1.87, O–Y 2.40 |
| CO₂ | −0.68 | O–Y 2.54, C–O 2.72 |
| CO | −0.49 | C–Y 2.76, O–O 3.17 |
| H₂O, split | 0.78 | H–O 1.01, O–Cu 1.85 |

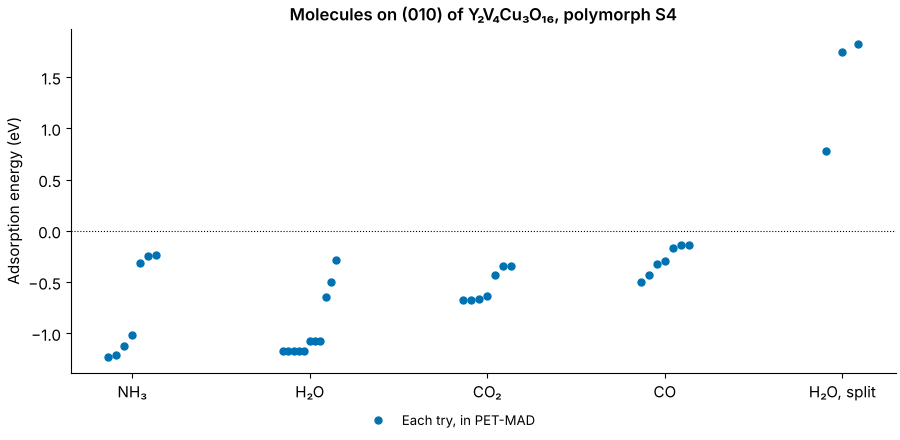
The adsorption energy at the end of each try that counts. Below zero the molecule is bound.

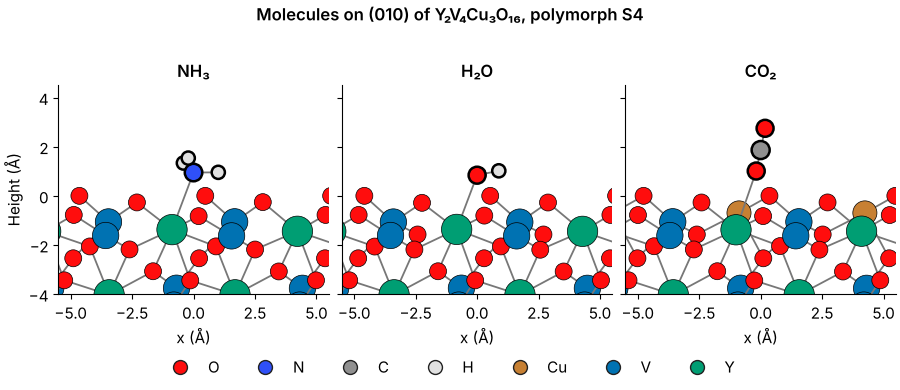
The geometries of the most strongly bound molecules in PET-MAD, seen along y, with a slice of the slab 7.2 Å deep. The molecule's atoms have heavy outlines and are drawn in front, and heights are from the face's outermost atom, which can lie outside the slice.

## Limits

These are static energies at 0 K for one molecule in each cell, with no zero-point energy or entropy. No barrier to splitting was calculated, and a search from random starts can miss the lowest site. Molecules with a spin, such as O₂, were left out, as PET-MAD has none. CO₂ was only started straight, and its lowest try stayed nearly so. Bent and bonded to the face, it might bind far more strongly. No try has a value in DFT, so these have no error bar.

## Warnings and later runs

These are from the report's output for this calculation, and apply here too.

PET-MAD usually overbinds CO₂. On other faces, DFT bound it more weakly in 95% of 257 checks, by a median of 0.15 eV, or 28%.
